# The orderings of Li4Fe2SnBr14 on framework F1

The nominal charges in Li4Fe2SnBr14 are Li +1, Fe +3, Sn +4 and Br -1. This lists ways in which its elements can be arranged on one framework, each relaxed, atoms and cell together. These energies come from a learned interatomic potential, not from DFT, and are for static structures at zero pressure.

Framework F1 was taken from state S1. In its cell of 42 atoms, Li, Fe and Sn share sites, which gives 45045 arrangements. With the shared sites taken as alike it has space group P-3m1, and 28 symmetry operations map the cell on itself. Symmetry leaves 1665 distinct ones, and all were relaxed. In 6 the atoms left the framework as they relaxed.

The mean cell, in Å and degrees: a 9.801, b 9.784, c 11.780, α 99.9, β 101.6, γ 96.0
Its other atoms, in fractional coordinates:
Br 0.257 0.946 0.572
Br 0.238 0.555 0.424
Br 0.477 0.873 0.863
Br 0.027 0.624 0.142
Br 0.382 0.842 0.284
Br 0.116 0.657 0.714
Br 0.901 0.732 0.429
Br 0.045 0.016 0.288
Br 0.456 0.486 0.714
Br 0.188 0.299 0.145
Br 0.312 0.202 0.856
Br 0.671 0.412 0.000
Br 0.832 0.090 0.003
Br 0.597 0.768 0.570
Br 0.761 0.444 0.572
Br 0.744 0.056 0.427
Br 0.972 0.371 0.859
Br 0.527 0.127 0.142
Br 0.886 0.341 0.284
Br 0.620 0.162 0.716
Br 0.400 0.231 0.430
Br 0.542 0.514 0.286
Br 0.953 0.984 0.710
Br 0.689 0.802 0.145
Br 0.811 0.696 0.855
Br 0.169 0.911 0.000
Br 0.331 0.586 0.004
Br 0.095 0.270 0.568
The shared sites:
1 0.931 0.359 0.070
2 0.564 0.138 0.922
3 0.357 0.214 0.646
4 0.148 0.286 0.362
5 0.499 0.500 0.500
6 0.219 0.930 0.791
7 0.288 0.577 0.212
8 0.423 0.856 0.070
9 0.073 0.648 0.926
10 0.859 0.716 0.643
11 0.639 0.785 0.356
12 0.007 0.000 0.504
13 0.712 0.427 0.784
14 0.781 0.066 0.212

Each line gives the elements on the shared sites in that order, the space group before relaxing if it isn't P1, the number of arrangements that symmetry makes the same as this one, the relaxed volume in Å³/atom, and the energy in meV per atom above the lowest state of Li4Fe2SnBr14 that the search found. These are the 100 lowest of the 1665, in no order.

Li Li Fe Li Li Li Fe Sn Li Sn Li Fe Fe Li, ×28, 25.32, +31.2
Fe Li Li Li Fe Li Li Sn Li Li Li Fe Sn Fe, ×28, 25.41, +31.1
Fe Sn Fe Li Li Li Fe Li Li Sn Li Li Li Fe, ×28, 25.41, +23.6
Li Li Fe Li Li Li Sn Li Li Fe Fe Li Fe Sn, ×28, 25.38, +27.3
Li Fe Li Li Sn Li Fe Fe Li Li Li Sn Fe Li, P-1, ×14, 25.32, +27.1
Sn Li Fe Li Li Li Li Fe Fe Li Fe Sn Li Li, ×28, 25.34, +26.6
Sn Li Sn Li Li Li Fe Fe Fe Li Li Fe Li Li, ×28, 25.42, +28.7
Fe Li Sn Li Li Li Li Sn Li Fe Li Fe Li Fe, P-1, ×14, 25.41, +27.8
Li Li Fe Fe Li Li Sn Fe Li Sn Li Li Li Fe, ×28, 25.34, +28.8
Li Li Fe Li Fe Sn Fe Li Fe Li Li Li Li Sn, ×28, 25.31, +27.5
Li Fe Sn Li Li Li Sn Li Fe Fe Li Fe Li Li, ×28, 25.40, +30.3
Li Li Fe Li Li Li Fe Sn Li Li Li Fe Sn Fe, ×28, 25.31, +28.3
Li Li Li Fe Fe Sn Fe Li Li Li Li Li Sn Fe, ×28, 25.34, +17.1
Li Fe Li Li Li Fe Fe Li Li Li Fe Sn Sn Li, ×28, 25.31, +30.3
Sn Li Sn Li Li Li Fe Fe Fe Fe Li Li Li Li, ×28, 25.51, +29.4
Sn Fe Li Li Sn Fe Li Li Li Li Fe Fe Li Li, ×28, 25.26, +24.0
Li Li Fe Fe Li Sn Sn Li Li Li Fe Li Fe Li, ×28, 25.42, +28.5
Fe Li Fe Li Li Li Fe Li Fe Sn Li Li Li Sn, ×28, 25.41, +26.6
Li Li Li Li Sn Fe Fe Li Li Li Li Fe Sn Fe, ×28, 25.41, +22.9
Fe Fe Li Li Sn Fe Li Li Fe Li Li Sn Li Li, ×28, 25.31, +24.0
Sn Fe Sn Li Li Li Fe Li Li Fe Fe Li Li Li, ×28, 25.34, +30.7
Li Li Sn Li Li Fe Fe Fe Li Sn Li Li Li Fe, ×28, 25.40, +29.5
Fe Li Sn Li Li Li Fe Sn Fe Li Li Fe Li Li, ×28, 25.43, +28.4
Fe Li Li Li Sn Fe Li Fe Fe Li Li Sn Li Li, ×28, 25.35, +17.0
Li Fe Fe Li Fe Li Sn Li Li Sn Li Li Li Fe, ×28, 25.37, +29.7
Sn Sn Li Li Fe Li Li Li Li Fe Fe Fe Li Li, P-1, ×14, 25.37, +25.9
Sn Li Sn Li Li Fe Li Li Li Fe Fe Li Li Fe, ×28, 25.35, +26.0
Li Li Li Li Fe Fe Fe Li Li Li Li Fe Sn Sn, P-1, ×14, 25.34, +14.5
Li Li Li Sn Li Sn Fe Li Li Fe Li Li Fe Fe, ×28, 25.31, +12.6
Fe Li Li Fe Li Fe Li Sn Li Li Li Fe Sn Li, P-1, ×14, 25.33, +27.3
Fe Li Li Li Sn Li Li Fe Li Fe Li Fe Li Sn, ×28, 25.44, +31.2
Sn Li Fe Li Sn Fe Li Fe Li Fe Li Li Li Li, ×28, 25.32, +30.5
Li Li Li Li Fe Li Fe Sn Li Li Li Fe Sn Fe, ×28, 25.37, +31.5
Li Li Li Li Li Fe Fe Li Fe Fe Li Li Sn Sn, ×28, 25.53, +29.3
Li Fe Li Sn Li Fe Sn Li Li Fe Li Li Fe Li, P-1, ×14, 25.25, +29.1
Fe Fe Li Fe Fe Li Li Sn Li Li Li Sn Li Li, ×28, 25.43, +26.0
Li Li Li Fe Li Fe Fe Li Li Fe Li Li Sn Sn, ×28, 25.28, +9.3
Li Li Sn Li Li Li Fe Sn Li Fe Li Fe Li Fe, ×28, 25.46, +30.2
Li Sn Li Li Fe Li Fe Li Fe Li Li Sn Li Fe, P-1, ×14, 25.30, +16.9
Sn Fe Li Li Fe Li Li Sn Li Li Fe Fe Li Li, ×28, 25.43, +30.7
Sn Li Fe Fe Fe Li Li Sn Li Li Li Fe Li Li, ×28, 25.48, +25.1
Li Li Sn Li Li Li Fe Fe Li Li Li Fe Sn Fe, ×28, 25.31, +31.6
Li Li Li Sn Li Fe Fe Li Li Li Li Fe Sn Fe, ×28, 25.43, +23.0
Fe Fe Li Li Sn Fe Li Sn Li Li Li Fe Li Li, ×28, 25.39, +20.9
Li Fe Li Li Sn Fe Fe Li Fe Li Li Sn Li Li, ×28, 25.38, +28.0
Li Sn Li Fe Li Fe Sn Li Li Fe Li Li Fe Li, ×28, 25.26, +31.8
Li Li Sn Li Li Li Fe Sn Li Li Li Fe Fe Fe, ×28, 25.39, +31.3
Sn Li Fe Li Li Fe Li Li Li Sn Fe Li Li Fe, ×28, 25.40, +30.7
Fe Li Li Li Li Fe Fe Li Li Li Sn Fe Sn Li, ×28, 25.34, +29.7
Fe Li Fe Li Li Li Sn Fe Li Fe Li Sn Li Li, P-1, ×14, 25.34, +16.4
Li Li Li Li Li Li Fe Sn Li Fe Li Fe Sn Fe, ×28, 25.38, +30.0
Fe Li Li Li Sn Fe Li Sn Li Fe Li Fe Li Li, ×28, 25.35, +26.0
Fe Fe Li Li Sn Li Li Fe Fe Li Li Sn Li Li, P-1, ×7, 25.22, 0.0
Sn Li Sn Li Li Li Li Fe Li Fe Fe Fe Li Li, ×28, 25.32, +16.3
Li Li Fe Li Li Fe Sn Li Li Li Fe Li Sn Fe, P-1, ×14, 25.27, +9.1
Li Li Fe Li Li Sn Fe Li Li Li Fe Li Fe Sn, P-1, ×14, 25.29, +10.2
Li Li Li Fe Li Sn Fe Li Li Sn Li Li Fe Fe, ×28, 25.31, +19.0
Li Sn Li Li Fe Li Sn Li Fe Fe Li Fe Li Li, ×28, 25.32, +29.8
Fe Fe Li Li Fe Li Li Fe Li Li Li Sn Sn Li, ×28, 25.43, +23.9
Fe Li Li Fe Fe Li Li Sn Li Li Li Sn Fe Li, ×28, 25.26, +25.8
Li Li Fe Li Li Li Sn Fe Li Fe Li Li Sn Fe, ×28, 25.32, +13.4
Sn Fe Fe Li Sn Li Li Fe Li Li Li Fe Li Li, ×28, 25.42, +28.0
Fe Li Sn Li Li Li Fe Sn Li Fe Li Li Fe Li, ×28, 25.43, +25.3
Li Sn Fe Li Li Fe Sn Li Li Li Fe Li Fe Li, ×28, 25.46, +31.1
Sn Fe Li Li Fe Li Li Li Li Sn Fe Fe Li Li, ×28, 25.48, +31.0
Li Sn Li Fe Li Li Sn Li Fe Fe Li Fe Li Li, ×28, 25.28, +29.2
Li Li Fe Fe Li Fe Fe Li Li Sn Li Li Li Sn, ×28, 25.35, +24.1
Li Li Li Fe Li Sn Fe Li Fe Li Li Li Fe Sn, ×28, 25.37, +24.0
Li Li Li Li Fe Li Fe Li Fe Li Li Sn Fe Sn, P-1, ×14, 25.40, +31.3
Li Fe Fe Li Li Li Sn Li Fe Fe Li Li Li Sn, ×14, 25.34, +14.9
Li Sn Fe Li Fe Li Sn Li Li Fe Li Li Li Fe, ×28, 25.44, +30.7
Li Li Li Li Sn Fe Fe Li Fe Li Li Sn Li Fe, ×28, 25.43, +30.6
Li Li Li Fe Li Fe Fe Fe Li Li Li Li Sn Sn, ×28, 25.31, +28.4
Fe Li Sn Li Li Li Fe Sn Li Fe Li Li Li Fe, ×28, 25.29, +14.2
Li Fe Fe Li Li Li Fe Sn Li Sn Li Fe Li Li, ×28, 25.42, +29.2
Fe Li Fe Li Li Li Li Sn Fe Fe Li Sn Li Li, ×28, 25.41, +29.1
Fe Li Fe Li Fe Fe Li Li Li Sn Li Li Li Sn, ×28, 25.30, +29.4
Li Li Li Fe Li Sn Fe Li Li Li Fe Li Fe Sn, ×28, 25.27, +14.5
Li Li Fe Li Fe Fe Fe Li Li Li Li Li Sn Sn, ×28, 25.39, +21.2
Li Sn Li Li Fe Li Sn Li Fe Li Li Fe Li Fe, ×28, 25.38, +17.1
Fe Sn Li Fe Fe Li Li Fe Li Li Li Sn Li Li, ×28, 25.47, +30.8
Li Sn Li Fe Li Fe Fe Li Li Sn Li Li Li Fe, ×28, 25.26, +31.8
Sn Li Li Fe Fe Sn Li Fe Li Fe Li Li Li Li, ×28, 25.34, +30.3
Fe Li Sn Li Li Li Fe Fe Li Sn Li Li Fe Li, ×28, 25.43, +28.8
Sn Li Fe Li Li Fe Li Sn Li Fe Fe Li Li Li, ×28, 25.35, +30.4
Fe Li Li Li Sn Sn Li Fe Li Li Li Li Fe Fe, ×28, 25.34, +25.5
Li Li Li Li Fe Sn Fe Li Li Li Fe Li Fe Sn, ×28, 25.34, +17.3
Li Fe Li Fe Li Li Fe Fe Li Li Li Sn Sn Li, P-1, ×14, 25.23, +31.4
Sn Li Li Li Fe Li Li Sn Fe Li Li Fe Fe Li, ×28, 25.40, +31.8
Sn Li Fe Li Fe Li Li Sn Li Fe Li Li Li Fe, ×28, 25.28, +11.5
Fe Sn Li Li Sn Fe Li Fe Li Li Li Fe Li Li, ×28, 25.41, +22.4
Li Li Li Li Fe Fe Fe Fe Li Li Li Li Sn Sn, ×28, 25.37, +28.1
Sn Li Fe Li Li Li Li Sn Li Li Fe Fe Fe Li, P-1, ×14, 25.32, +25.8
Sn Li Fe Li Li Sn Li Fe Li Li Fe Li Fe Li, ×28, 25.43, +31.7
Li Fe Li Fe Li Fe Fe Li Li Sn Li Li Li Sn, ×28, 25.33, +30.2
Li Fe Li Li Fe Li Sn Li Fe Li Li Fe Li Sn, P-1, ×7, 25.44, +19.3
Sn Li Fe Li Li Fe Li Sn Li Li Fe Li Fe Li, ×28, 25.45, +28.8
Fe Li Fe Li Sn Li Fe Sn Li Li Li Fe Li Li, ×28, 25.45, +31.4
Li Li Li Sn Li Fe Sn Li Li Fe Li Li Fe Fe, ×28, 25.34, +19.9
Sn Li Li Li Fe Li Li Fe Fe Fe Li Sn Li Li, P-1, ×14, 25.43, +27.3

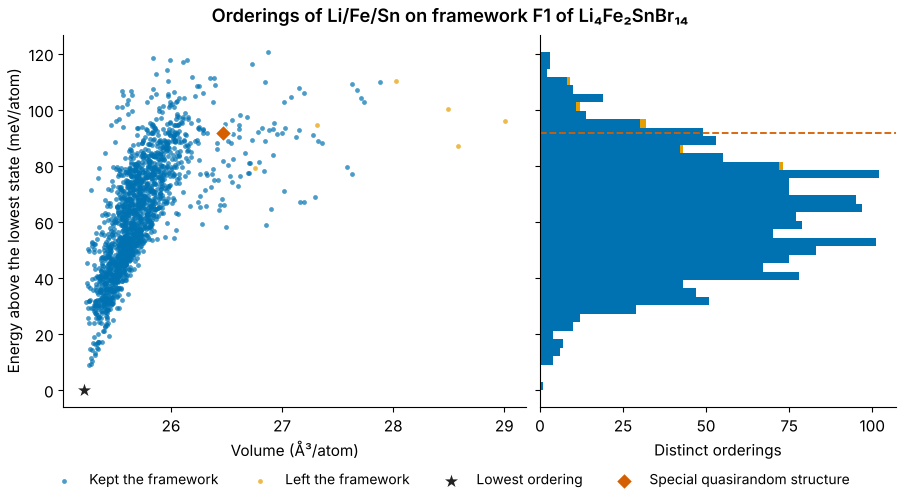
The 1,665 distinct orderings of Li/Fe/Sn in the 42-atom cell of framework F1 lie from 0.0 to +120.7 meV/atom once relaxed. The special quasirandom structure lies at +91.7. The mean over all arrangements is +62.8. In 6 the atoms left the framework.
